# Inelastic neutron scattering: KLuBr4, polymorph S2

The nominal charges in KLuBr4 are K +1, Lu +3 and Br -1.

The phonons here are calculated in the learned interatomic potential that was used for the structure search.

A neutron that creates a phonon loses that phonon's energy, so the scattering at each momentum transfer Q maps the spectrum. For one mode of angular frequency ω and eigenvector e, the strength is |Σ b·exp(−Q·U·Q/2)·(Q·e)/√m|²·(n + 1)·ħ/(2ω). Σ runs over the primitive cell's N atoms, b is the natural element's coherent scattering length in pymatgen's table, U the atom's mean square displacement, m its mass and n the mode's occupation. The dynamical matrix is taken at Q with the atoms' positions in its phases, so e already holds the phase factor through which the atoms interfere. S(Q, E) is the sum of the strengths in an energy bin, averaged over the directions of Q, and divided by N and by the bin's width. Modes under 0.1 THz are left out.

## Polymorph S2

The phonons are the learned potential's, from a supercell of 192 atoms. In each of 40 shells of Q, 0.25 1/Å thick, 100 vectors were drawn at random. The table gives S(Q, E) in thousandths of fm² per meV and atom, averaged over ranges of Q in 1/Å. Empty rows are skipped. Below the optical modes the scattering comes from few of the vectors, and is the least sure. Warming fills the low modes, but its thermal factor also weakens every one-phonon line, so the warm spectrum can lie under the cold one at high energies.

| Energy (meV) | 20 K, Q 0 to 2 | 20 K, Q 2 to 4 | 20 K, Q 4 to 6 | 20 K, Q 6 to 8 | 20 K, Q 8 to 10 | 300 K, Q 2 to 10 |
| --- | --- | --- | --- | --- | --- | --- |
| 0.0 to 0.7 | 1.9 | 48.8 | 60.3 | 141.2 | 284.7 | 362.2 |
| 0.7 to 1.4 | 6.2 | 71.0 | 229.0 | 477.1 | 616.3 | 892.0 |
| 1.4 to 2.0 | 9.4 | 142.1 | 301.7 | 477.1 | 959.5 | 1001.4 |
| 2.0 to 2.7 | 21.2 | 209.8 | 522.0 | 873.7 | 1228.0 | 1317.2 |
| 2.7 to 3.4 | 19.7 | 145.4 | 367.7 | 634.4 | 878.6 | 788.2 |
| 3.4 to 4.1 | 11.8 | 112.7 | 278.1 | 482.3 | 709.9 | 539.7 |
| 4.1 to 4.7 | 11.9 | 106.2 | 260.2 | 465.4 | 662.2 | 435.3 |
| 4.7 to 5.4 | 15.7 | 114.3 | 279.7 | 483.6 | 687.1 | 367.6 |
| 5.4 to 6.1 | 13.3 | 112.4 | 269.4 | 512.8 | 663.7 | 354.2 |
| 6.1 to 6.8 | 14.0 | 112.4 | 289.0 | 481.8 | 710.8 | 348.4 |
| 6.8 to 7.5 | 11.2 | 105.2 | 250.5 | 443.9 | 641.2 | 296.2 |
| 7.5 to 8.1 | 10.2 | 85.7 | 207.4 | 374.6 | 511.3 | 227.5 |
| 8.1 to 8.8 | 5.1 | 43.7 | 106.9 | 192.4 | 278.7 | 115.3 |
| 8.8 to 9.5 | 6.0 | 52.8 | 136.0 | 223.0 | 322.4 | 130.1 |
| 9.5 to 10.2 | 7.1 | 53.8 | 146.6 | 247.2 | 339.4 | 129.0 |
| 10.2 to 10.9 | 5.1 | 43.7 | 109.3 | 191.0 | 260.2 | 98.1 |
| 10.9 to 11.5 | 4.9 | 39.5 | 103.7 | 175.4 | 252.6 | 85.0 |
| 11.5 to 12.2 | 2.7 | 22.2 | 63.1 | 98.4 | 144.5 | 47.9 |
| 12.2 to 12.9 | 2.0 | 13.0 | 32.9 | 54.8 | 67.0 | 22.1 |
| 12.9 to 13.6 | 4.8 | 28.0 | 73.9 | 122.3 | 163.2 | 49.6 |
| 13.6 to 14.2 | 1.5 | 8.2 | 18.7 | 33.3 | 50.4 | 13.8 |
| 14.2 to 14.9 | 3.3 | 18.2 | 44.2 | 81.9 | 122.2 | 32.9 |
| 14.9 to 15.6 | 3.5 | 20.7 | 56.6 | 89.5 | 128.7 | 38.2 |
| 15.6 to 16.3 | 1.1 | 7.3 | 16.0 | 29.0 | 40.9 | 12.4 |
| 16.3 to 17.0 | 7.3 | 44.7 | 113.8 | 200.1 | 292.7 | 88.6 |
| 17.0 to 17.6 | 7.2 | 47.8 | 116.6 | 212.6 | 310.4 | 94.7 |
| 17.6 to 18.3 | 1.2 | 7.7 | 21.6 | 35.5 | 53.7 | 16.7 |
| 19.0 to 19.7 | 0.6 | 3.3 | 9.1 | 14.8 | 19.4 | 6.3 |
| 19.7 to 20.3 | 5.5 | 23.7 | 73.5 | 135.8 | 182.9 | 52.8 |
| 20.3 to 21.0 | 3.1 | 17.4 | 38.8 | 71.6 | 112.1 | 28.0 |
| 21.0 to 21.7 | 4.7 | 21.1 | 59.4 | 100.9 | 151.8 | 37.9 |
| 21.7 to 22.4 | 2.4 | 11.0 | 28.4 | 48.1 | 72.3 | 18.2 |
| 22.4 to 23.1 | 3.9 | 19.2 | 45.3 | 85.9 | 135.5 | 31.2 |
| 23.1 to 23.7 | 2.4 | 10.3 | 27.2 | 50.2 | 72.6 | 17.2 |
| 23.7 to 24.4 | 2.3 | 10.7 | 27.9 | 54.4 | 77.6 | 17.7 |
| 24.4 to 25.1 | 2.3 | 11.0 | 29.4 | 54.1 | 80.3 | 17.6 |
| 25.1 to 25.8 | 0.9 | 3.9 | 8.3 | 17.2 | 30.6 | 5.7 |
| 25.8 to 26.4 | 0.1 | 0.5 | 1.4 | 2.1 | 4.2 | 0.8 |

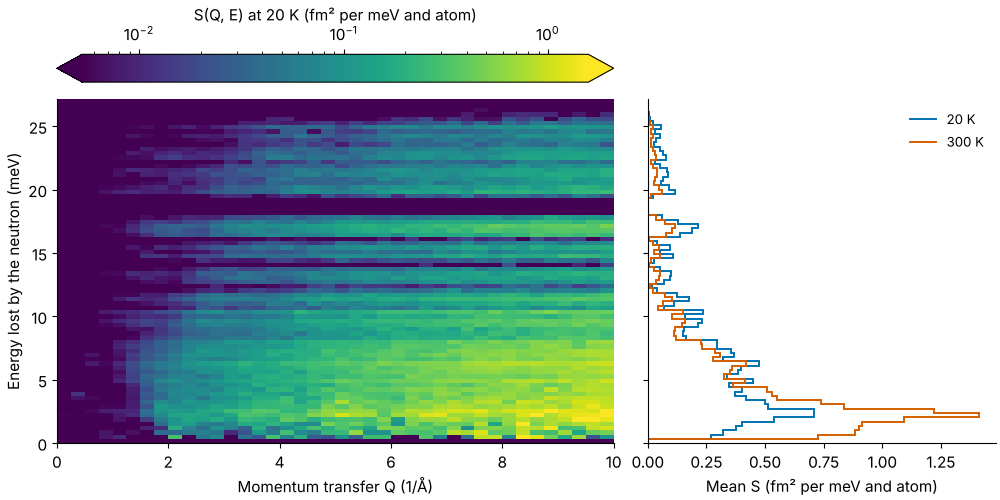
The coherent one-phonon scattering by a powder of S2 at 20 K (left, on a logarithmic scale), and its mean over Q from 2 to 10 1/Å at two temperatures (right). The speckle comes from sampling 100 vectors in each shell of Q.

These are the peaks of the mean spectrum at 20 K. A peak is a bin, 0.34 meV wide, that stands over three combined standard errors above the dip between it and any higher one. The search starts after the first bin that lies wholly above 0.1 THz, and at most the ten highest are listed.

| Energy (meV) | THz | S (fm² per meV and atom) | Standard error of S over ten batches of directions |
| --- | --- | --- | --- |
| 2.5 | 0.61 | 0.7098 | ±0.0232 |
| 4.9 | 1.19 | 0.4466 | ±0.0069 |
| 6.3 | 1.52 | 0.4745 | ±0.0093 |
| 7.0 | 1.68 | 0.3667 | ±0.0082 |
| 9.7 | 2.34 | 0.2330 | ±0.0040 |
| 10.3 | 2.50 | 0.2331 | ±0.0042 |
| 11.4 | 2.75 | 0.1754 | ±0.0034 |
| 14.7 | 3.57 | 0.1083 | ±0.0036 |
| 17.1 | 4.14 | 0.2137 | ±0.0037 |
| 19.8 | 4.80 | 0.1163 | ±0.0020 |

## Limits

As a test, six supercells were drawn from the harmonic phonons' own distribution of displacements, with zero-point motion. This is the rms force that the harmonic constants miss in them, as a share of the whole, at the first of 100, 300 and 600 K where it passes 40%. A large share need not shift an element's mean frequency much.

| T (K) | All atoms of S2 | K | Br | Lu |
| --- | --- | --- | --- | --- |
| 300 | 42% | 73% | 40% | 26% |

The bars cover the sampling alone. Incoherent scattering, absorption, scattering by several phonons and the modes' widths are left out, as is which Q and E an instrument can reach. With the force constants interpolated between the supercell's own wave vectors, S2 has imaginary modes down to 0.26i THz, which are left out of any sum that meets them. At q = (−1/2, 0, 0) in the conventional cell's reciprocal axes, interpolation gives 0.26i THz, and a supercell that holds that wave vector gives 0.39 THz. So that mode is an artefact of the interpolation. In S2 42% of the rms force at 300 K isn't harmonic, so its values at that temperature and above are rough. No separate long-range electric term is added to the phonons, so the splitting of longitudinal from transverse optical modes is missing at Γ and rough near it.
